# The vibrations of TlPd2Cl5

The nominal charges in TlPd2Cl5 are Tl +1, Pd +2 and Cl -1. These are the harmonic vibrations of its low states, in a learned interatomic potential.

## S1, at 0.0 meV/atom

Harmonic phonons, in a supercell of 32 atoms: the mean frequency is 5.20 THz and the highest 10.72 THz.
At Γ, in THz: 0.00 0.00 0.00 0.91 0.95 0.97 1.18 1.20 1.62 1.72 1.73 2.18 2.47 2.58 2.74 2.75 2.95 3.08 3.44 3.60 3.86 3.92 4.07 4.14 4.51 4.69 5.00 5.16 5.24 5.61 6.03 6.04 8.13 8.29 8.45 8.49 8.88 8.94 9.41 9.65 9.84 9.94 10.04 10.22 10.39 10.44 10.57 10.63
This small supercell only interpolates most wave vectors, so imaginary modes in it are weak evidence of instability. They came out at q = (0, 0.5, 0), 0.66i THz; q = (0, 0.333, 0), 0.58i THz.
On the mesh, 0.1% of the modes came out below 0.3i THz. Imaginary modes count as real in what follows.
The zero-point energy is 32.2 meV/atom. The vibrational free energy is -33.8 meV/atom at 300 K and -365.2 at 900 K, with entropies of 4.54 and 7.74 k per atom.

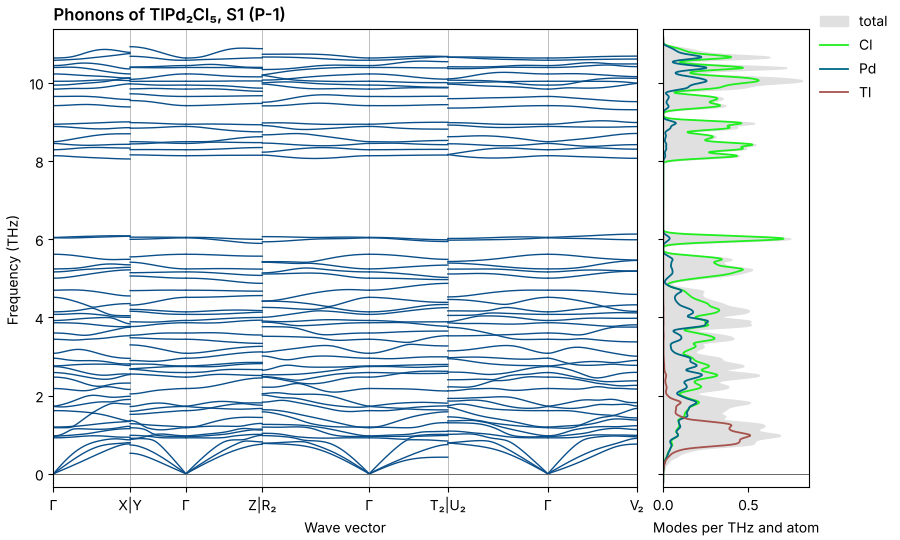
The phonon dispersion of S1, the lowest state, and its density of states by element, from finite displacements in a supercell of 512 atoms in the learned potential, with no splitting of longitudinal and transverse optical modes at Γ. No branch is imaginary. The search's smaller supercell had given 0.66i THz at q = (0, 0.5, 0), which this one doesn't bear out. The top tenth of the frequency range, which ends near 10.9 THz, is 67% Cl and 33% Pd by kinetic energy, and the lowest 15% of the modes are 70% Tl and 15% Pd.

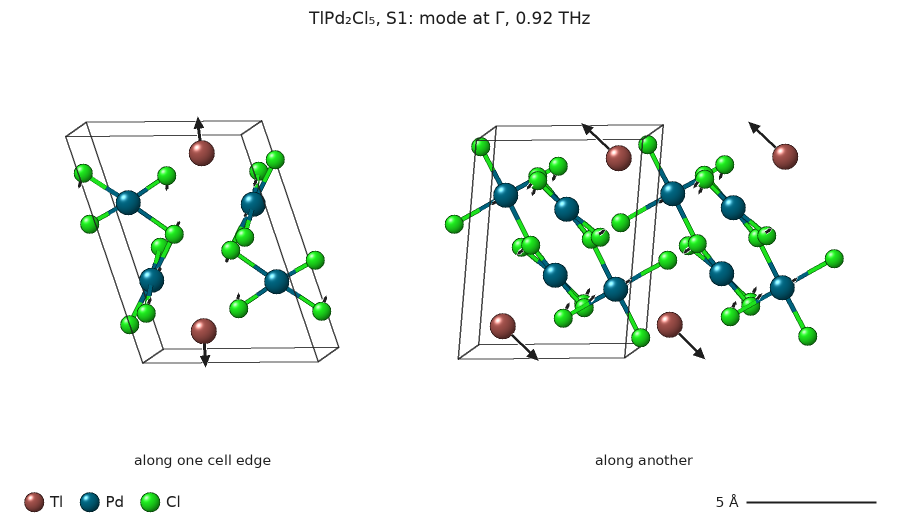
The lowest optical mode at Γ, in S1: 0.92 THz (31 cm⁻¹). By kinetic energy it is 96% Tl. The arrows give the atoms' displacements, much enlarged and seen along two edges of the cell. Those under 15% of the largest are left out.

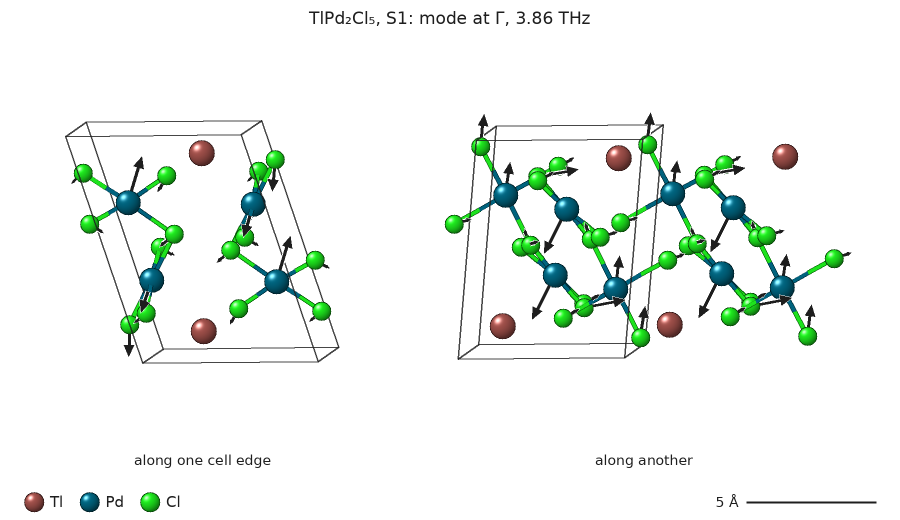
The mode at Γ in which Pd carries most of the motion, in S1: 3.86 THz (129 cm⁻¹). By kinetic energy it is 75% Pd and 25% Cl. The arrows give the atoms' displacements, much enlarged and seen along two edges of the cell. Those under 15% of the largest are left out.

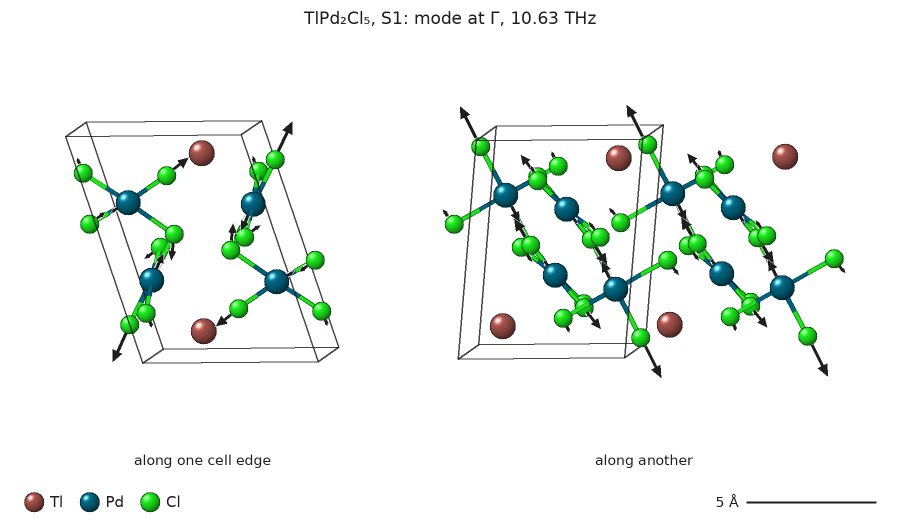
The highest mode at Γ, in S1: 10.63 THz (355 cm⁻¹). By kinetic energy it is 64% Cl and 36% Pd. The arrows give the atoms' displacements, much enlarged and seen along two edges of the cell. Those under 15% of the largest are left out.

## S2, at +0.7 meV/atom

Harmonic phonons, in a supercell of 32 atoms: the mean frequency is 5.19 THz and the highest 10.74 THz.
At Γ, in THz: 0.00 0.00 0.00 0.89 0.94 1.03 1.04 1.23 1.57 1.67 1.72 2.03 2.30 2.48 2.61 2.74 2.83 3.07 3.50 3.59 3.83 3.86 4.06 4.20 4.45 4.71 5.08 5.26 5.28 5.62 5.97 5.97 8.15 8.29 8.46 8.47 8.88 8.94 9.44 9.63 9.88 9.99 10.08 10.23 10.44 10.48 10.64 10.66
This small supercell only interpolates most wave vectors, so imaginary modes in it are weak evidence of instability. They came out at q = (0, 0.5, 0.5), 0.60i THz; q = (0, 0.333, 0.333), 0.53i THz.
The zero-point energy is 32.2 meV/atom. The vibrational free energy is -33.8 meV/atom at 300 K and -365.5 at 900 K, with entropies of 4.55 and 7.74 k per atom.

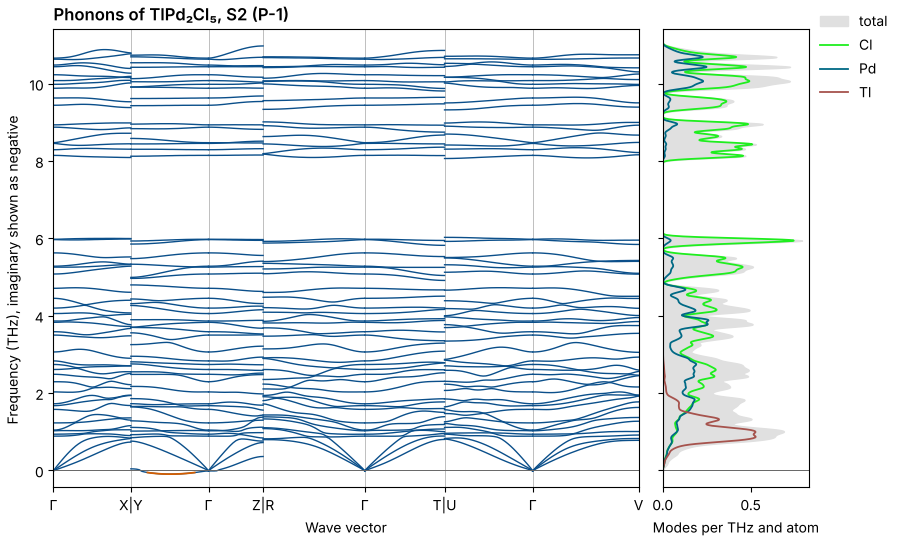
The phonon dispersion of S2, at +0.7 meV/atom, and its density of states by element, from finite displacements in a supercell of 512 atoms in the learned potential, with no splitting of longitudinal and transverse optical modes at Γ. No branch is imaginary by more than 0.1i THz. The search's smaller supercell had given 0.60i THz at q = (0, 0.5, 0.5), which this one doesn't bear out. The top tenth of the frequency range, which ends near 11.0 THz, is 68% Cl and 32% Pd by kinetic energy, and the lowest 15% of the modes are 70% Tl, 15% Pd and 15% Cl.

## S3, at +0.8 meV/atom

Harmonic phonons, in a supercell of 32 atoms: the mean frequency is 5.20 THz and the highest 10.74 THz.
At Γ, in THz: 0.00 0.00 0.00 0.89 0.98 1.02 1.06 1.24 1.63 1.66 1.72 2.01 2.31 2.46 2.57 2.71 2.80 3.16 3.51 3.60 3.80 3.87 4.08 4.24 4.41 4.74 5.12 5.29 5.34 5.62 5.94 5.96 8.15 8.29 8.47 8.49 8.86 8.93 9.44 9.63 9.89 9.98 10.11 10.22 10.46 10.48 10.67 10.67
This small supercell only interpolates most wave vectors, so imaginary modes in it are weak evidence of instability. They came out at q = (0, 0.5, 0.5), 0.37i THz; q = (0, 0.333, 0.333), 0.36i THz.
The zero-point energy is 32.3 meV/atom. The vibrational free energy is -33.5 meV/atom at 300 K and -364.5 at 900 K, with entropies of 4.54 and 7.73 k per atom.

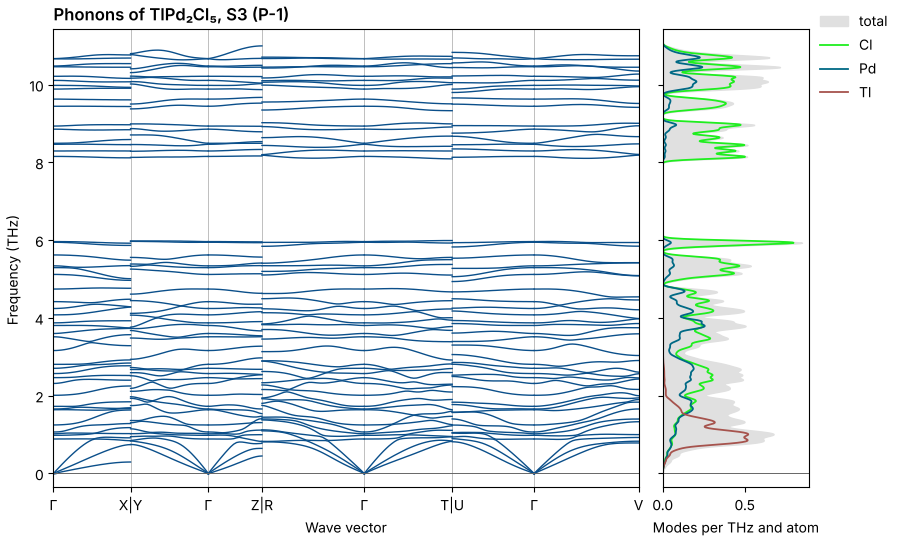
The phonon dispersion of S3, at +0.8 meV/atom, and its density of states by element, from finite displacements in a supercell of 512 atoms in the learned potential, with no splitting of longitudinal and transverse optical modes at Γ. No branch is imaginary. The search's smaller supercell had given 0.37i THz at q = (0, 0.5, 0.5), which this one doesn't bear out. The top tenth of the frequency range, which ends near 11.0 THz, is 68% Cl and 32% Pd by kinetic energy, and the lowest 15% of the modes are 70% Tl and 15% Pd.
